# Thermoelectric transport: LiScAlPbBr9, polymorph F1

The bands are VASP's, in r²SCAN, with a Hubbard U where the polymorph has one.

The nominal charges in LiScAlPbBr9 are Li +1, Sc +3, Al +3, Pb +2 and Br -1.

## Thermoelectric transport in LiScAlPbBr9 (F1)

The values are those of state F1-1, which stands for the polymorph. The bands, and any rates of scattering, are those of the calculation of the carriers.

### From the bands alone

The Seebeck coefficient S is the mean entropy that a carrier takes with it, over its charge. It depends on how the time between collisions changes with energy, and not on its size, so with few carriers, all of one kind, the bands nearly settle it. Rigid bands are filled to each doping. Two simple models show how much it hangs on the scattering: one time for all carriers, and a rate in proportion to the density of states, as sound waves give. σ/τ is the conductivity for each second of that one time. A mean S is tr(σS)/tr σ, in which each direction counts by its conductivity, so off-diagonal terms can put it outside the three entries shown. The second model's rate can turn the sign of S, which is that model's doing and no prediction. Where heat excites about as many carriers as the doping gives, electrons and holes cancel in S, which then hangs on the gap and on the ratio of their times.

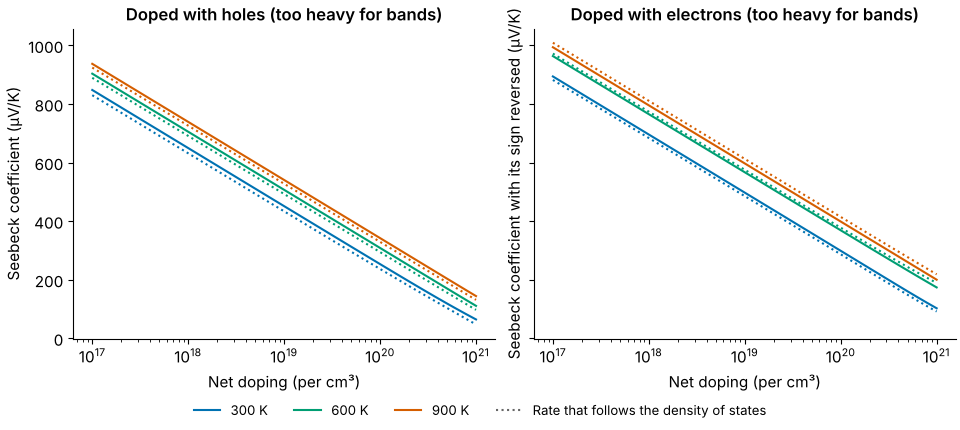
The Seebeck coefficient of LiScAlPbBr9 (F1) from its bands alone, for grains side by side. Solid lines give every carrier the same time between collisions, and dotted ones a rate of scattering in proportion to the density of states. Where the carriers are too heavy for bands, the values are only formal.

With holes, which are too heavy for band transport, so that these are formal values, BoltzTraP2's sums give the following, with S in μV/K:

| T (K) | Net doping per cm³ | Fermi level into the band (eV) | S xx | S yy | S zz | Mean S | Mean S in the second model | σ/τ (S/(m s)) |
| --- | --- | --- | --- | --- | --- | --- | --- | --- |
| 300 | 10¹⁷ | −0.212 | +862 | +848 | +790 | +848 | +830 | 4.68×10¹⁴ |
| 300 | 3×10¹⁷ | −0.184 | +767 | +753 | +696 | +753 | +736 | 1.40×10¹⁵ |
| 300 | 10¹⁸ | −0.153 | +663 | +650 | +592 | +650 | +632 | 4.68×10¹⁵ |
| 300 | 3×10¹⁸ | −0.124 | +569 | +555 | +497 | +555 | +537 | 1.40×10¹⁶ |
| 300 | 10¹⁹ | −0.093 | +465 | +451 | +393 | +451 | +434 | 4.66×10¹⁶ |
| 300 | 3×10¹⁹ | −0.064 | +370 | +357 | +298 | +357 | +339 | 1.38×10¹⁷ |
| 300 | 10²⁰ | −0.031 | +266 | +254 | +194 | +253 | +237 | 4.44×10¹⁷ |
| 300 | 3×10²⁰ | +0.003 | +171 | +161 | +101 | +160 | +145 | 1.20×10¹⁸ |
| 300 | 10²¹ | +0.056 | +71 | +67 | +46 | +64 | +47 | 2.89×10¹⁸ |
| 600 | 10¹⁷ | −0.470 | +912 | +910 | +884 | +904 | +890 | 2.79×10¹⁴ |
| 600 | 3×10¹⁷ | −0.413 | +817 | +815 | +790 | +809 | +795 | 8.38×10¹⁴ |
| 600 | 10¹⁸ | −0.351 | +714 | +712 | +686 | +705 | +691 | 2.79×10¹⁵ |
| 600 | 3×10¹⁸ | −0.294 | +619 | +617 | +592 | +611 | +596 | 8.37×10¹⁵ |
| 600 | 10¹⁹ | −0.232 | +515 | +513 | +488 | +507 | +493 | 2.78×10¹⁶ |
| 600 | 3×10¹⁹ | −0.174 | +421 | +419 | +394 | +412 | +398 | 8.30×10¹⁶ |
| 600 | 10²⁰ | −0.110 | +317 | +315 | +292 | +309 | +294 | 2.70×10¹⁷ |
| 600 | 3×10²⁰ | −0.049 | +221 | +221 | +204 | +214 | +200 | 7.62×10¹⁷ |
| 600 | 10²¹ | +0.031 | +117 | +121 | +128 | +111 | +97 | 2.04×10¹⁸ |
| 900 | 10¹⁷ | −0.744 | +942 | +950 | +966 | +937 | +924 | 1.92×10¹⁴ |
| 900 | 3×10¹⁷ | −0.659 | +847 | +856 | +872 | +843 | +830 | 5.77×10¹⁴ |
| 900 | 10¹⁸ | −0.566 | +743 | +752 | +769 | +739 | +726 | 1.92×10¹⁵ |
| 900 | 3×10¹⁸ | −0.481 | +649 | +657 | +674 | +644 | +631 | 5.77×10¹⁵ |
| 900 | 10¹⁹ | −0.387 | +545 | +553 | +571 | +541 | +528 | 1.92×10¹⁶ |
| 900 | 3×10¹⁹ | −0.301 | +450 | +459 | +477 | +446 | +433 | 5.73×10¹⁶ |
| 900 | 10²⁰ | −0.206 | +346 | +355 | +375 | +342 | +329 | 1.88×10¹⁷ |
| 900 | 3×10²⁰ | −0.117 | +251 | +261 | +287 | +247 | +235 | 5.38×10¹⁷ |
| 900 | 10²¹ | −0.008 | +146 | +161 | +204 | +144 | +131 | 1.53×10¹⁸ |

With four different tenths of the k-points left out of the fit, the mean S at 300 K and 10¹⁹ holes per cm³ is +451.7, +450.7, +458.5 and +451.6.

With electrons, which are too heavy for band transport, so that these are formal values, BoltzTraP2's sums give the following, with S in μV/K:

| T (K) | Net doping per cm³ | Fermi level into the band (eV) | S xx | S yy | S zz | Mean S | Mean S in the second model | σ/τ (S/(m s)) |
| --- | --- | --- | --- | --- | --- | --- | --- | --- |
| 300 | 10¹⁷ | −0.238 | −889 | −961 | −943 | −894 | −882 | 8.37×10¹³ |
| 300 | 3×10¹⁷ | −0.210 | −795 | −866 | −848 | −800 | −788 | 2.51×10¹⁴ |
| 300 | 10¹⁸ | −0.179 | −691 | −763 | −744 | −696 | −684 | 8.37×10¹⁴ |
| 300 | 3×10¹⁸ | −0.150 | −596 | −668 | −650 | −601 | −589 | 2.51×10¹⁵ |
| 300 | 10¹⁹ | −0.119 | −493 | −564 | −546 | −497 | −485 | 8.33×10¹⁵ |
| 300 | 3×10¹⁹ | −0.090 | −398 | −470 | −451 | −403 | −391 | 2.48×10¹⁶ |
| 300 | 10²⁰ | −0.058 | −294 | −367 | −347 | −299 | −287 | 8.02×10¹⁶ |
| 300 | 3×10²⁰ | −0.028 | −198 | −275 | −252 | −204 | −192 | 2.21×10¹⁷ |
| 300 | 10²¹ | +0.010 | −95 | −174 | −144 | −103 | −91 | 5.48×10¹⁷ |
| 600 | 10¹⁷ | −0.519 | −961 | −995 | −963 | −964 | −972 | 4.05×10¹³ |
| 600 | 3×10¹⁷ | −0.462 | −866 | −900 | −869 | −869 | −878 | 1.22×10¹⁴ |
| 600 | 10¹⁸ | −0.400 | −762 | −797 | −765 | −765 | −774 | 4.05×10¹⁴ |
| 600 | 3×10¹⁸ | −0.343 | −668 | −702 | −670 | −671 | −679 | 1.22×10¹⁵ |
| 600 | 10¹⁹ | −0.281 | −564 | −598 | −567 | −567 | −575 | 4.04×10¹⁵ |
| 600 | 3×10¹⁹ | −0.224 | −469 | −503 | −472 | −472 | −481 | 1.21×10¹⁶ |
| 600 | 10²⁰ | −0.161 | −366 | −399 | −367 | −369 | −378 | 3.97×10¹⁶ |
| 600 | 3×10²⁰ | −0.102 | −272 | −304 | −271 | −275 | −285 | 1.14×10¹⁷ |
| 600 | 10²¹ | −0.032 | −171 | −196 | −160 | −174 | −189 | 3.34×10¹⁷ |
| 900 | 10¹⁷ | −0.809 | −992 | −1015 | −975 | −994 | −1009 | 2.87×10¹³ |
| 900 | 3×10¹⁷ | −0.724 | −897 | −921 | −880 | −899 | −915 | 8.62×10¹³ |
| 900 | 10¹⁸ | −0.631 | −793 | −817 | −776 | −796 | −811 | 2.87×10¹⁴ |
| 900 | 3×10¹⁸ | −0.545 | −699 | −722 | −681 | −701 | −716 | 8.62×10¹⁴ |
| 900 | 10¹⁹ | −0.452 | −595 | −619 | −578 | −597 | −613 | 2.87×10¹⁵ |
| 900 | 3×10¹⁹ | −0.367 | −500 | −524 | −484 | −502 | −518 | 8.59×10¹⁵ |
| 900 | 10²⁰ | −0.272 | −397 | −420 | −380 | −399 | −414 | 2.84×10¹⁶ |
| 900 | 3×10²⁰ | −0.185 | −302 | −325 | −283 | −304 | −320 | 8.31×10¹⁶ |
| 900 | 10²¹ | −0.083 | −198 | −219 | −174 | −200 | −218 | 2.55×10¹⁷ |

With four different tenths of the k-points left out of the fit, the mean S at 300 K and 10¹⁹ electrons per cm³ is −497.4, −497.6, −497.1 and −497.4.

### Limits

The error bar on a Seebeck coefficient from the bands alone is its largest change when a tenth of the k-points is left out of the fit. That covers the sampling alone, and not the functional or the model. Two of the holes' bands meet within 0.1 eV of the edge. The series rounds such a crossing, which can move the mass by more than its error bar. Spin–orbit coupling is left out of F1-1, though heavy elements make up much of a band edge in the run that relaxed the cell, so that side's mass is uncertain. No power factor is given for holes. The holes' conductivity mass is over 3 electron masses, so they would go only about an atomic spacing between collisions, and band transport doesn't describe them. No power factor is given for electrons. The electrons' conductivity mass is over 3 electron masses, so they would go only about an atomic spacing between collisions, and band transport doesn't describe them. The holes are so heavy that they may hop, and the Seebeck coefficient of a band then doesn't apply. The electrons are so heavy that they may hop, and the Seebeck coefficient of a band then doesn't apply. The bands are taken as rigid, and as they are at 0 K. Whether the crystal can be doped so far, or survives these temperatures, isn't decided here.
